# Thermoelectric transport: CuBPbBr7, polymorph S4

The bands are VASP's, in r²SCAN, with a Hubbard U where the polymorph has one.

The nominal charges in CuBPbBr7 are Cu +2, B +3, Pb +2 and Br -1.

## Thermoelectric transport in CuBPbBr7 (S4)

The values are those of state S4, which stands for the polymorph. The bands, and any rates of scattering, are those of the calculation of the carriers.

### From the bands alone

The Seebeck coefficient S is the mean entropy that a carrier takes with it, over its charge. It depends on how the time between collisions changes with energy, and not on its size, so with few carriers, all of one kind, the bands nearly settle it. Rigid bands are filled to each doping. Two simple models show how much it hangs on the scattering: one time for all carriers, and a rate in proportion to the density of states, as sound waves give. σ/τ is the conductivity for each second of that one time. A mean S is tr(σS)/tr σ, in which each direction counts by its conductivity, so off-diagonal terms can put it outside the three entries shown. The second model's rate can turn the sign of S, which is that model's doing and no prediction. Where heat excites about as many carriers as the doping gives, electrons and holes cancel in S, which then hangs on the gap and on the ratio of their times.

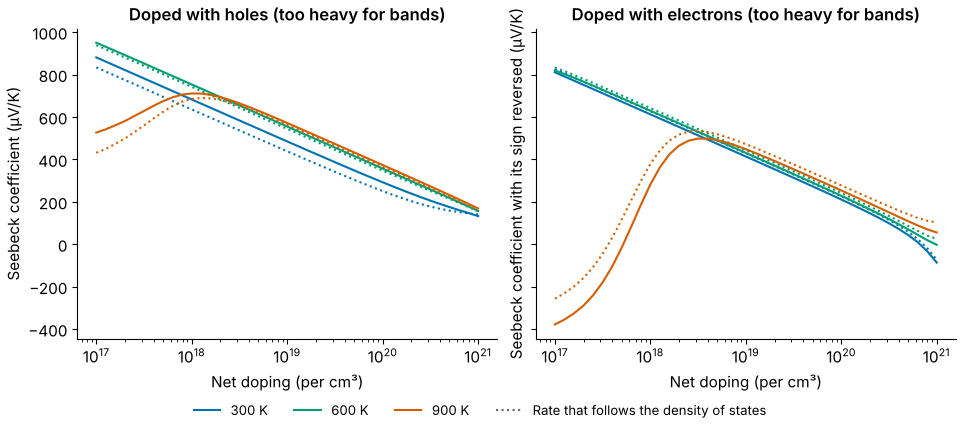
The Seebeck coefficient of CuBPbBr7 (S4) from its bands alone, for grains side by side. Solid lines give every carrier the same time between collisions, and dotted ones a rate of scattering in proportion to the density of states. Where the carriers are too heavy for bands, the values are only formal.

With holes, which are too heavy for band transport, so that these are formal values, BoltzTraP2's sums give the following, with S in μV/K:

| T (K) | Net doping per cm³ | Fermi level into the band (eV) | S xx | S yy | S zz | Mean S | Mean S in the second model | σ/τ (S/(m s)) |
| --- | --- | --- | --- | --- | --- | --- | --- | --- |
| 300 | 10¹⁷ | −0.209 | +917 | +854 | +888 | +881 | +834 | 2.69×10¹⁴ |
| 300 | 3×10¹⁷ | −0.181 | +822 | +759 | +794 | +786 | +739 | 8.06×10¹⁴ |
| 300 | 10¹⁸ | −0.150 | +719 | +656 | +690 | +682 | +635 | 2.69×10¹⁵ |
| 300 | 3×10¹⁸ | −0.121 | +624 | +561 | +595 | +588 | +541 | 8.05×10¹⁵ |
| 300 | 10¹⁹ | −0.090 | +521 | +458 | +492 | +484 | +438 | 2.67×10¹⁶ |
| 300 | 3×10¹⁹ | −0.061 | +428 | +363 | +397 | +391 | +346 | 7.93×10¹⁶ |
| 300 | 10²⁰ | −0.028 | +328 | +262 | +294 | +292 | +251 | 2.55×10¹⁷ |
| 300 | 3×10²⁰ | +0.005 | +244 | +173 | +199 | +209 | +180 | 7.06×10¹⁷ |
| 300 | 10²¹ | +0.052 | +155 | +94 | +96 | +132 | +140 | 2.08×10¹⁸ |
| 600 | 10¹⁷ | −0.470 | +969 | +919 | +1016 | +950 | +938 | 2.12×10¹⁴ |
| 600 | 3×10¹⁷ | −0.413 | +875 | +827 | +922 | +857 | +845 | 6.36×10¹⁴ |
| 600 | 10¹⁸ | −0.351 | +771 | +724 | +818 | +753 | +742 | 2.12×10¹⁵ |
| 600 | 3×10¹⁸ | −0.294 | +676 | +629 | +723 | +658 | +647 | 6.35×10¹⁵ |
| 600 | 10¹⁹ | −0.232 | +573 | +525 | +620 | +555 | +543 | 2.12×10¹⁶ |
| 600 | 3×10¹⁹ | −0.174 | +478 | +431 | +526 | +460 | +449 | 6.33×10¹⁶ |
| 600 | 10²⁰ | −0.111 | +374 | +328 | +424 | +357 | +347 | 2.10×10¹⁷ |
| 600 | 3×10²⁰ | −0.049 | +278 | +234 | +335 | +262 | +256 | 6.17×10¹⁷ |
| 600 | 10²¹ | +0.029 | +168 | +132 | +252 | +157 | +155 | 1.96×10¹⁸ |
| 900 | 10¹⁷ | −0.637 | +782 | +242 | +887 | +526 | +431 | 8.83×10¹⁴ |
| 900 | 3×10¹⁷ | −0.615 | +783 | +396 | +898 | +622 | +553 | 1.07×10¹⁵ |
| 900 | 10¹⁸ | −0.558 | +757 | +622 | +872 | +711 | +685 | 2.02×10¹⁵ |
| 900 | 3×10¹⁸ | −0.479 | +682 | +637 | +795 | +668 | +657 | 5.39×10¹⁵ |
| 900 | 10¹⁹ | −0.387 | +582 | +549 | +694 | +571 | +563 | 1.77×10¹⁶ |
| 900 | 3×10¹⁹ | −0.301 | +487 | +456 | +600 | +477 | +469 | 5.29×10¹⁶ |
| 900 | 10²⁰ | −0.206 | +383 | +352 | +497 | +373 | +365 | 1.75×10¹⁷ |
| 900 | 3×10²⁰ | −0.117 | +286 | +257 | +404 | +277 | +270 | 5.16×10¹⁷ |
| 900 | 10²¹ | −0.007 | +175 | +151 | +304 | +169 | +161 | 1.62×10¹⁸ |

With four different tenths of the k-points left out of the fit, the mean S at 300 K and 10¹⁹ holes per cm³ is +487.9, +484.3, +488.5 and +484.0.

With electrons, which are too heavy for band transport, so that these are formal values, BoltzTraP2's sums give the following, with S in μV/K:

| T (K) | Net doping per cm³ | Fermi level into the band (eV) | S xx | S yy | S zz | Mean S | Mean S in the second model | σ/τ (S/(m s)) |
| --- | --- | --- | --- | --- | --- | --- | --- | --- |
| 300 | 10¹⁷ | −0.217 | −804 | −802 | −791 | −811 | −826 | 1.64×10¹⁴ |
| 300 | 3×10¹⁷ | −0.189 | −710 | −707 | −697 | −716 | −731 | 4.93×10¹⁴ |
| 300 | 10¹⁸ | −0.158 | −606 | −603 | −593 | −612 | −627 | 1.64×10¹⁵ |
| 300 | 3×10¹⁸ | −0.129 | −511 | −509 | −498 | −518 | −532 | 4.92×10¹⁵ |
| 300 | 10¹⁹ | −0.098 | −407 | −404 | −394 | −414 | −428 | 1.63×10¹⁶ |
| 300 | 3×10¹⁹ | −0.069 | −312 | −309 | −299 | −318 | −333 | 4.82×10¹⁶ |
| 300 | 10²⁰ | −0.035 | −206 | −201 | −194 | −211 | −226 | 1.53×10¹⁷ |
| 300 | 3×10²⁰ | +0.001 | −105 | −92 | −94 | −104 | −120 | 3.88×10¹⁷ |
| 300 | 10²¹ | +0.073 | +41 | +98 | +77 | +87 | +73 | 4.20×10¹⁷ |
| 600 | 10¹⁷ | −0.460 | −568 | −778 | −794 | −819 | −833 | 8.95×10¹³ |
| 600 | 3×10¹⁷ | −0.404 | −709 | −719 | −722 | −732 | −745 | 2.67×10¹⁴ |
| 600 | 10¹⁸ | −0.341 | −635 | −619 | −621 | −629 | −642 | 8.90×10¹⁴ |
| 600 | 3×10¹⁸ | −0.285 | −543 | −525 | −527 | −535 | −547 | 2.67×10¹⁵ |
| 600 | 10¹⁹ | −0.222 | −440 | −421 | −423 | −431 | −443 | 8.84×10¹⁵ |
| 600 | 3×10¹⁹ | −0.164 | −344 | −325 | −327 | −335 | −348 | 2.62×10¹⁶ |
| 600 | 10²⁰ | −0.099 | −239 | −218 | −221 | −228 | −241 | 8.28×10¹⁶ |
| 600 | 3×10²⁰ | −0.033 | −140 | −112 | −117 | −124 | −138 | 2.12×10¹⁷ |
| 600 | 10²¹ | +0.072 | −43 | +27 | +16 | +3 | −25 | 3.29×10¹⁷ |
| 900 | 10¹⁷ | −0.605 | +776 | +64 | +852 | +378 | +257 | 7.65×10¹⁴ |
| 900 | 3×10¹⁷ | −0.584 | +767 | −99 | +783 | +196 | +61 | 7.13×10¹⁴ |
| 900 | 10¹⁸ | −0.526 | +706 | −359 | +373 | −281 | −378 | 8.46×10¹⁴ |
| 900 | 3×10¹⁸ | −0.448 | +323 | −434 | −273 | −497 | −534 | 1.86×10¹⁵ |
| 900 | 10¹⁹ | −0.355 | −286 | −419 | −414 | −448 | −472 | 5.91×10¹⁵ |
| 900 | 3×10¹⁹ | −0.269 | −352 | −341 | −345 | −358 | −381 | 1.74×10¹⁶ |
| 900 | 10²⁰ | −0.172 | −269 | −237 | −242 | −253 | −277 | 5.55×10¹⁶ |
| 900 | 3×10²⁰ | −0.076 | −176 | −136 | −142 | −155 | −183 | 1.46×10¹⁷ |
| 900 | 10²¹ | +0.062 | −84 | −24 | −29 | −55 | −103 | 2.91×10¹⁷ |

With four different tenths of the k-points left out of the fit, the mean S at 300 K and 10¹⁹ electrons per cm³ is −415.1, −414.9, −413.1 and −415.1.

### Limits

The error bar on a Seebeck coefficient from the bands alone is its largest change when a tenth of the k-points is left out of the fit. That covers the sampling alone, and not the functional or the model. Spin–orbit coupling is left out of S4, though heavy elements make up much of a band edge in the run that relaxed the cell, so that side's mass is uncertain. U − J is 3.1 eV on Cu d, as fixed by matching HSE06's moment in this compound. The moments were started opposed, as in the lowest of the calculated orders that fit this cell, and the cell ended with 2.0 μB. That state is kept at every temperature. That parts the two spins' edges by 1 meV for holes and 100 meV for electrons. Once heat disorders the moments both spins would count alike, which can double a band's effective density of states and add up to (k/e) ln 2 to the size of its Seebeck coefficient. Any open shell's filling is the one in which the run settled, and wasn't compared with others. No power factor is given. Moments that heat has disordered would scatter the carriers and change their bands, which this calculation leaves out. The holes are so heavy that they may hop, and the Seebeck coefficient of a band then doesn't apply. The electrons are so heavy that they may hop, and the Seebeck coefficient of a band then doesn't apply. The bands are taken as rigid, and as they are at 0 K. Whether the crystal can be doped so far, or survives these temperatures, isn't decided here.
